# Work function: SrNb5Pt3, polymorph F2

The slabs' levels are VASP's, in r²SCAN+rVV10.

SrNb5Pt3 is treated as an alloy, with no charges.

## Set-up

The slabs are cut from F2-1, the ordering of polymorph F2 that stands for the most weight at 300 K, 99%. The slabs are those of the surface energies, with the same indices.

As it is calculated here, without spin or U, the crystal is a metal, so it has a work function and no band edges. That is the energy from the Fermi level to the vacuum just outside a face.

## The (010) face

The slab has 72 atoms in 2 repeats of the crystal, and as cut is 7.8 Å thick. No thicker one was run in DFT.

This is VASP's electrostatic energy of an electron, averaged over planes, on the slab's own zero. Each pair is a height above the slab's middle in Å and the energy in eV.

```
−11.12 5.763; −10.62 5.764; −10.12 5.764; −9.62 5.765; −9.12 5.765; −8.62 5.766; −8.12 5.765; −7.62 5.762; −7.12 5.751; −6.62 5.714; −6.12 5.600; −5.62 5.254; −5.12 4.177; −4.62 0.774; −4.12 −7.991; −3.62 −17.186; −3.12 −11.720; −2.62 −0.971; −2.12 −1.115; −1.62 −12.052; −1.12 −17.466; −0.62 −7.866; −0.12 0.360; 0.38 −2.770; 0.88 −14.246; 1.38 −16.518; 1.88 −5.349; 2.38 0.478; 2.88 −6.020; 3.38 −16.604; 3.88 −13.345; 4.38 −2.381; 4.88 3.046; 5.38 4.903; 5.88 5.486; 6.38 5.677; 6.88 5.739; 7.38 5.759; 7.88 5.765; 8.38 5.766; 8.88 5.766; 9.38 5.765; 9.88 5.764; 10.38 5.764; 10.88 5.764
```

The vacuum level, read 1.5 Å from the cell's edge, is 5.764 eV. It changes by 0.001 eV over the next 0.7 Å inward.

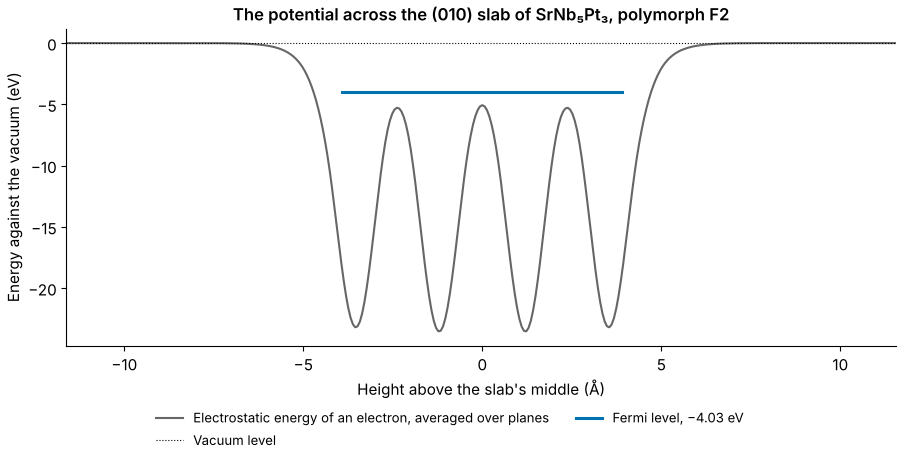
The potential across the (010) slab in r²SCAN+rVV10, with its Fermi level.

At each point of the relaxation the driver returned the mean vacuum level and the Fermi level, in eV.

| Point | Vacuum | Fermi level | Difference |
| --- | --- | --- | --- |
| 1 | 5.751 | 1.741 | 4.010 |
| 2 | 5.764 | 1.730 | 4.034 |

```
 E-fermi :   1.7297     XC(G=0):  -6.3400     alpha+bet : -6.8126
```

The slab's Fermi level is 1.730 eV, so its work function is 4.03 eV.

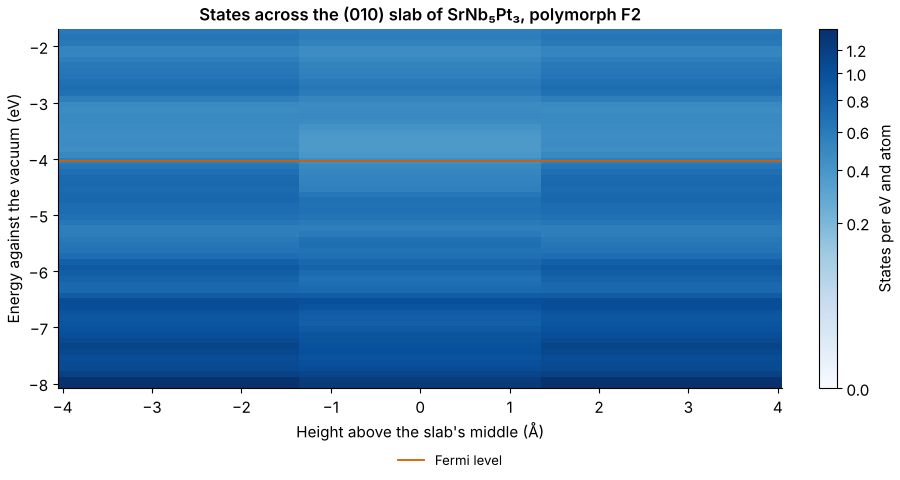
The density of states in slices across the (010) slab in r²SCAN+rVV10, counting only what lies within the atoms' spheres, with each atom shared between its two nearest slices. It comes from a 7×1×1 mesh with each level broadened by a Gaussian of 0.1 eV, so edges are blurred and a wide band can show false dips. The colour scale is stretched at its low end, so that faint states show.

## The (100) face

The slab has 72 atoms in 2 repeats of the crystal, and as cut is 7.0 Å thick. No thicker one was run in DFT.

This is VASP's electrostatic energy of an electron, averaged over planes, on the slab's own zero. Each pair is a height above the slab's middle in Å and the energy in eV.

```
−10.71 5.812; −10.21 5.812; −9.71 5.813; −9.21 5.813; −8.71 5.813; −8.21 5.813; −7.71 5.811; −7.21 5.803; −6.71 5.779; −6.21 5.704; −5.71 5.477; −5.21 4.791; −4.71 2.642; −4.21 −3.541; −3.71 −14.846; −3.21 −15.060; −2.71 −3.425; −2.21 0.413; −1.71 −8.577; −1.21 −17.791; −0.71 −10.646; −0.21 −0.139; 0.29 −1.196; 0.79 −12.853; 1.29 −17.219; 1.79 −6.244; 2.29 0.661; 2.79 −5.444; 3.29 −16.307; 3.79 −13.160; 4.29 −1.921; 4.79 3.213; 5.29 4.973; 5.79 5.537; 6.29 5.724; 6.79 5.785; 7.29 5.805; 7.79 5.812; 8.29 5.813; 8.79 5.813; 9.29 5.813; 9.79 5.813; 10.29 5.812; 10.79 5.812
```

The vacuum level, read 1.5 Å from the cell's edge, is 5.813 eV. It changes by 0.000 eV over the next 0.7 Å inward.

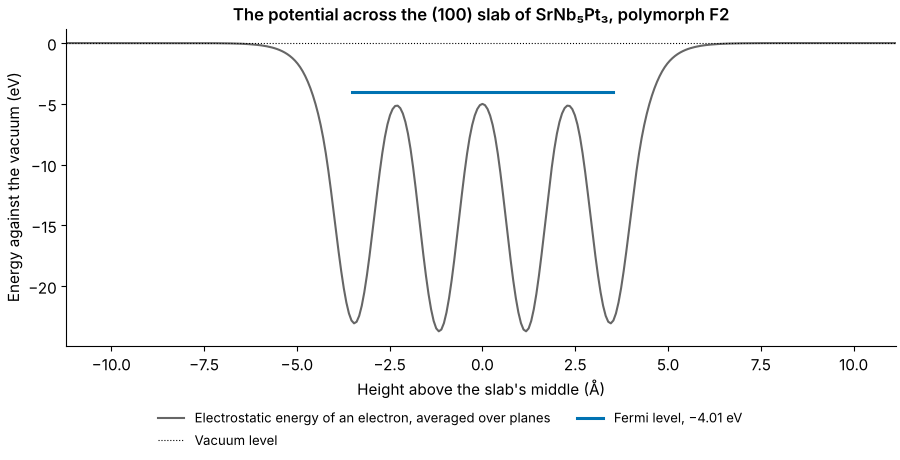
The potential across the (100) slab in r²SCAN+rVV10, with its Fermi level.

At each point of the relaxation the driver returned the mean vacuum level and the Fermi level, in eV.

| Point | Vacuum | Fermi level | Difference |
| --- | --- | --- | --- |
| 1 | 5.809 | 1.803 | 4.006 |
| 2 | 5.813 | 1.806 | 4.007 |

```
 E-fermi :   1.8062     XC(G=0):  -6.4371     alpha+bet : -6.8587
```

The slab's Fermi level is 1.806 eV, so its work function is 4.01 eV.

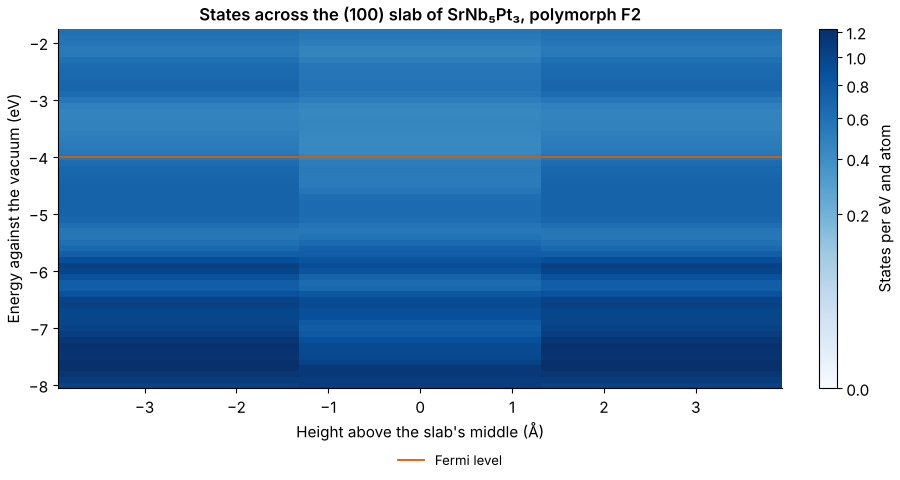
The density of states in slices across the (100) slab in r²SCAN+rVV10, counting only what lies within the atoms' spheres, with each atom shared between its two nearest slices. It comes from a 7×1×1 mesh with each level broadened by a Gaussian of 0.1 eV, so edges are blurred and a wide band can show false dips. The colour scale is stretched at its low end, so that faint states show.

To test the mesh, the starting geometry of (100) is run on 7×1×1 and on 9×2×1. The Fermi level and the planar averages, on each in turn:

```
 E-fermi :   1.8032     XC(G=0):  -6.4271     alpha+bet : -6.8587

−9.71 5.809; −8.21 5.812; −6.71 5.782; −5.21 4.790; −3.71 −14.925; −2.21 0.422; −0.71 −10.645; 0.79 −12.853; 2.29 0.681; 3.79 −13.267; 5.29 4.973; 6.79 5.788; 8.29 5.812; 9.79 5.809

 E-fermi :   1.8001     XC(G=0):  -6.4241     alpha+bet : -6.8587

−9.71 5.813; −8.21 5.814; −6.71 5.780; −5.21 4.788; −3.71 −14.926; −2.21 0.421; −0.71 −10.646; 0.79 −12.854; 2.29 0.679; 3.79 −13.267; 5.29 4.971; 6.79 5.787; 8.29 5.814; 9.79 5.813
```

The work function is 5.809 − (1.803) = 4.006 eV on the first, and 5.813 − (1.800) = 4.013 on the second.

## Result and limits

In r²SCAN+rVV10 the work function is 4.03 eV on (010) and 4.01 eV on (100). On (100) a finer mesh changes it by 0.01 eV. Where a face was relaxed in DFT, its error bar adds that to its last step's change in quadrature, and leaves out the slab's thickness and the functional. The faces are clean and in vacuum. Water, adsorbates or another termination add dipoles, which would move these levels. Spin–orbit coupling is left out.

The electronic cycles of (100) met their limit on the energy while the density's residual was still 0.022, so its levels against the vacuum are less sure than an error bar would say.

Further known sources of error: the slab's atoms that were held still.
